# The orderings of Si4SnPbO12 on framework F4

The nominal charges in Si4SnPbO12 are Si +4, Sn +4, Pb +4 and O -2. This lists ways in which its elements can be arranged on one framework, each relaxed, atoms and cell together. These energies come from a learned interatomic potential, not from DFT, and are for static structures at zero pressure.

Framework F4 was taken from state S2606. In its cell of 54 atoms, Si, Sn and Pb share sites, which gives 371280 arrangements. With the shared sites taken as alike it has space group Cc, and 2 symmetry operations map the cell on itself. 948 distinct ones were relaxed. A lattice cluster expansion proposed most of them, by importance sampling, but every energy is the potential's own. In 828 the atoms left the framework as they relaxed.

The mean cell, in Å and degrees: a 5.254, b 8.827, c 12.826, α 103.3, β 77.8, γ 90.7
Its other atoms, in fractional coordinates:
O 0.288 0.708 0.961
O 0.698 0.190 0.949
O 0.927 0.453 0.060
O 0.509 0.988 0.063
O 0.225 0.182 0.975
O 0.846 0.680 0.948
O 0.882 0.402 0.850
O 0.111 0.115 0.787
O 0.608 0.587 0.774
O 0.370 0.910 0.836
O 0.335 0.394 0.846
O 0.818 0.902 0.856
O 0.126 0.606 0.728
O 0.859 0.337 0.644
O 0.950 0.855 0.651
O 0.409 0.871 0.631
O 0.418 0.364 0.629
O 0.615 0.156 0.753
O 0.553 0.101 0.512
O 0.821 0.758 0.459
O 0.410 0.574 0.520
O 0.191 0.283 0.463
O 0.958 0.548 0.541
O 0.993 0.042 0.532
O 0.109 0.502 0.304
O 0.102 0.014 0.301
O 0.585 0.024 0.295
O 0.740 0.325 0.417
O 0.670 0.521 0.282
O 0.352 0.792 0.398
O 0.718 0.233 0.187
O 0.981 0.936 0.117
O 0.397 0.425 0.117
O 0.168 0.211 0.188
O 0.132 0.713 0.176
O 0.608 0.748 0.166
The shared sites:
1 0.027 0.260 0.905
2 0.578 0.766 0.880
3 0.128 0.916 0.751
4 0.612 0.396 0.759
5 0.702 0.959 0.587
6 0.187 0.443 0.581
7 0.756 0.553 0.425
8 0.313 0.085 0.413
9 0.401 0.596 0.241
10 0.879 0.091 0.232
11 0.932 0.725 0.082
12 0.483 0.224 0.086
13 0.193 0.747 0.521
14 0.974 0.409 0.181
15 0.347 0.904 0.172
16 0.532 0.087 0.856
17 0.090 0.561 0.846
18 0.730 0.265 0.533

Each line gives the elements on the shared sites in that order, the space group before relaxing if it isn't P1, the number of arrangements that symmetry makes the same as this one, the relaxed volume in Å³/atom, and the energy in meV per atom above the lowest state of Si4SnPbO12 that the search found. These are the 100 lowest of the 948, in no order.

Sn Pb Sn Si Si Si Pb Si Si Si Si Si Si Si Si Pb Sn Si, ×2, 13.20, +126.6, left the framework
Sn Pb Sn Si Si Si Si Si Si Si Si Si Si Si Si Pb Sn Pb, ×2, 12.94, +117.2, left the framework
Pb Sn Si Si Si Si Pb Sn Si Si Sn Si Si Si Si Pb Si Si, ×2, 14.28, +168.0, left the framework
Si Pb Pb Si Si Si Si Sn Si Si Si Si Si Si Si Sn Sn Pb, ×2, 13.75, +154.9, left the framework
Sn Pb Si Si Si Si Si Si Si Si Si Sn Si Si Si Pb Sn Pb, ×2, 13.16, +165.3, left the framework
Si Pb Pb Si Si Si Si Si Si Si Sn Si Si Si Si Sn Sn Pb, ×2, 12.64, +160.7, left the framework
Si Pb Si Si Si Sn Sn Si Pb Si Sn Si Si Si Si Si Pb Si, ×2, 11.78, +149.3, left the framework
Si Si Si Sn Si Sn Sn Si Pb Si Si Si Si Pb Si Si Si Pb, ×2, 13.12, +139.4, left the framework
Si Pb Si Sn Si Sn Sn Si Pb Si Pb Si Si Si Si Si Si Si, ×2, 12.66, +164.7, left the framework
Si Si Si Sn Si Sn Pb Si Pb Si Sn Si Si Si Si Si Pb Si, ×2, 12.50, +127.7, left the framework
Sn Pb Si Si Si Si Si Si Si Si Si Si Si Si Sn Pb Sn Pb, ×2, 12.95, +168.1, left the framework
Sn Si Si Si Si Si Sn Si Sn Si Si Pb Si Pb Si Pb Si Si, ×2, 13.10, +167.9, left the framework
Si Pb Pb Si Si Sn Si Si Si Si Si Si Si Si Si Sn Sn Pb, ×2, 12.93, +115.7, left the framework
Pb Pb Si Sn Si Sn Si Si Si Si Si Si Si Si Si Si Sn Pb, ×2, 13.37, +152.0, left the framework
Si Pb Si Pb Si Sn Si Sn Si Si Sn Si Si Si Si Si Si Pb, ×2, 13.35, +144.0, left the framework
Si Pb Sn Si Si Si Si Si Si Si Sn Si Si Si Si Pb Sn Pb, ×2, 12.91, +144.3, left the framework
Si Pb Si Si Si Si Sn Si Pb Si Si Si Si Sn Si Sn Pb Si, ×2, 12.61, +163.2, left the framework
Pb Pb Si Sn Si Sn Si Si Si Si Sn Si Si Si Si Si Pb Si, ×2, 13.01, +166.1, left the framework
Si Pb Pb Si Si Si Si Si Sn Si Si Si Si Si Si Sn Sn Pb, ×2, 12.69, +130.7, left the framework
Sn Pb Sn Si Si Si Pb Si Si Si Si Si Si Si Si Sn Pb Si, ×2, 12.93, +124.9, left the framework
Si Pb Si Sn Si Sn Si Si Pb Si Sn Si Si Si Si Si Pb Si, ×2, 12.19, +149.7, left the framework
Sn Pb Pb Si Si Si Si Si Si Si Si Si Si Si Si Sn Sn Pb, ×2, 12.83, +112.9, left the framework
Si Sn Si Sn Si Sn Pb Si Pb Si Pb Si Si Si Si Si Si Si, ×2, 13.20, +153.6, left the framework
Sn Pb Sn Si Si Si Si Si Si Si Si Si Si Si Si Sn Pb Pb, ×2, 12.99, +147.6, left the framework
Si Pb Sn Si Si Si Si Sn Si Si Si Si Si Si Si Pb Sn Pb, ×2, 13.13, +161.9, left the framework
Si Pb Sn Si Si Sn Si Si Si Si Si Si Si Si Si Pb Sn Pb, ×2, 12.58, +168.0, left the framework
Si Pb Sn Si Si Sn Pb Si Si Si Si Si Si Si Si Pb Sn Si, ×2, 12.77, +138.4, left the framework
Si Si Sn Si Pb Si Si Si Si Pb Pb Si Sn Si Sn Si Si Si, ×2, 12.08, +167.4, left the framework
Si Si Si Si Si Sn Sn Si Pb Si Sn Pb Pb Si Si Si Si Si, ×2, 12.45, +166.0, left the framework
Si Si Si Si Si Si Sn Sn Pb Si Si Pb Si Si Si Sn Si Pb, ×2, 12.41, +147.0, left the framework
Sn Si Si Sn Si Si Sn Si Pb Si Si Pb Si Pb Si Si Si Si, ×2, 12.57, +161.2, left the framework
Si Sn Si Sn Si Si Pb Si Pb Si Sn Si Si Si Si Si Pb Si, ×2, 11.97, +167.0, left the framework
Si Si Si Si Si Sn Sn Si Pb Si Sn Si Pb Si Si Si Si Pb, ×2, 12.83, +166.7, left the framework
Sn Si Si Sn Si Sn Si Si Si Si Si Si Si Pb Si Si Pb Pb, ×2, 12.90, +160.7, left the framework
Sn Sn Pb Si Si Si Si Si Si Si Si Si Si Si Si Sn Pb Pb, ×2, 13.00, +149.6, left the framework
Si Pb Sn Sn Si Si Si Si Si Si Si Si Si Si Si Pb Sn Pb, ×2, 12.61, +126.5, left the framework
Si Pb Si Si Si Sn Si Si Pb Si Sn Si Si Si Si Si Sn Pb, ×2, 12.90, +159.4, left the framework
Si Pb Sn Si Si Si Si Si Si Si Si Si Si Si Sn Pb Sn Pb, ×2, 12.53, +145.7, left the framework
Sn Pb Si Pb Si Sn Sn Si Si Si Si Si Si Si Si Si Si Pb, ×2, 12.78, +168.2, left the framework
Pb Pb Pb Si Si Si Si Si Si Si Si Si Si Si Si Sn Sn Sn, ×2, 12.96, +129.6, left the framework
Si Pb Pb Si Sn Si Si Si Si Si Si Si Si Si Si Sn Sn Pb, ×2, 13.31, +155.8, left the framework
Si Pb Si Si Pb Si Si Si Sn Si Pb Sn Si Sn Si Si Si Si, ×2, 13.16, +145.6, left the framework
Si Pb Pb Si Si Si Si Si Si Si Si Sn Si Si Si Sn Sn Pb, ×2, 12.82, +145.4, left the framework
Sn Pb Si Si Si Si Si Si Si Si Sn Si Si Si Si Pb Sn Pb, ×2, 12.40, +160.8, left the framework
Sn Si Si Si Si Si Pb Si Sn Si Si Sn Si Pb Si Si Pb Si, ×2, 12.83, +166.1, left the framework
Si Sn Si Sn Si Pb Si Si Pb Si Pb Si Si Si Si Si Sn Si, ×2, 12.66, +163.2, left the framework
Si Sn Si Si Si Si Sn Si Pb Si Sn Si Si Pb Pb Si Si Si, ×2, 14.11, +159.7, left the framework
Pb Pb Sn Si Si Si Si Si Si Si Si Si Si Si Si Pb Sn Sn, ×2, 12.96, +123.6, left the framework
Si Si Si Sn Si Sn Sn Si Pb Si Si Pb Si Pb Si Si Si Si, ×2, 12.72, +134.3, left the framework
Si Pb Sn Si Si Si Sn Si Si Si Si Si Si Si Si Pb Sn Pb, ×2, 13.21, +127.9, left the framework
Sn Sn Pb Si Si Si Si Si Si Si Si Si Si Si Si Pb Sn Pb, ×2, 12.89, +117.9, left the framework
Si Si Si Pb Si Sn Sn Pb Sn Si Pb Si Si Si Si Si Si Si, ×2, 12.49, +160.5, left the framework
Sn Sn Si Si Si Si Pb Si Sn Si Pb Si Si Si Si Si Pb Si, ×2, 12.69, +162.0, left the framework
Sn Sn Sn Si Si Si Si Si Si Si Si Si Si Si Si Pb Pb Pb, ×2, 12.83, +139.7, left the framework
Si Pb Pb Sn Si Si Si Si Si Si Si Si Si Si Si Sn Sn Pb, ×2, 12.45, +124.8, left the framework
Si Si Si Si Si Si Pb Si Pb Si Sn Sn Si Pb Si Si Sn Si, ×2, 14.03, +158.9, left the framework
Si Si Si Si Si Sn Si Sn Si Pb Pb Si Si Sn Pb Si Si Si, ×2, 14.63, +137.4, left the framework
Sn Pb Pb Sn Si Si Si Si Si Si Si Si Si Si Si Sn Si Pb, ×2, 12.79, +154.6, left the framework
Si Sn Si Si Si Sn Pb Si Pb Si Pb Si Si Si Si Si Sn Si, ×2, 12.63, +158.2, left the framework
Sn Pb Sn Si Si Pb Si Si Si Si Si Si Si Si Si Pb Sn Si, ×2, 13.05, +132.8, left the framework
Pb Si Si Si Si Si Sn Si Sn Si Pb Sn Si Pb Si Si Si Si, ×2, 12.44, +158.6, left the framework
Sn Si Sn Pb Si Si Si Si Sn Si Pb Si Si Si Pb Si Si Si, ×2, 13.18, +167.9, left the framework
Si Si Si Si Si Pb Pb Sn Pb Si Sn Si Si Si Si Si Si Sn, ×2, 12.82, +163.4, left the framework
Si Pb Si Si Si Sn Si Si Pb Si Pb Sn Si Si Si Si Sn Si, ×2, 12.73, +162.6, left the framework
Si Pb Si Si Si Sn Sn Si Pb Si Sn Si Si Si Pb Si Si Si, ×2, 12.49, +164.9, left the framework
Pb Si Si Si Si Sn Sn Si Si Si Sn Pb Si Si Si Si Si Pb, ×2, 12.45, +163.7, left the framework
Pb Pb Sn Sn Si Si Si Si Si Si Si Si Si Si Si Sn Pb Si, ×2, 14.05, +153.5, left the framework
Sn Pb Si Sn Si Si Sn Si Si Si Si Si Si Si Si Pb Si Pb, ×2, 12.46, +158.0, left the framework
Sn Pb Pb Si Si Si Si Si Si Si Si Si Si Si Si Sn Pb Sn, ×2, 12.65, +145.1, left the framework
Si Pb Sn Sn Si Sn Si Si Si Si Si Si Si Si Si Si Pb Pb, ×2, 13.56, +139.7, left the framework
Si Sn Si Si Si Pb Si Si Si Sn Pb Si Pb Sn Si Si Si Si, ×2, 11.68, +158.4, left the framework
Si Pb Si Sn Si Sn Sn Si Pb Si Si Si Si Si Si Si Si Pb, ×2, 12.62, +158.7, left the framework
Sn Pb Sn Sn Si Si Si Si Si Si Si Si Si Si Si Pb Si Pb, ×2, 12.84, +139.3, left the framework
Pb Pb Si Sn Si Sn Sn Si Si Si Si Si Si Si Si Si Si Pb, ×2, 12.94, +148.8, left the framework
Sn Pb Pb Si Si Pb Si Si Si Si Si Si Si Si Si Sn Sn Si, ×2, 13.17, +110.1, left the framework
Sn Pb Sn Pb Si Si Si Si Si Si Si Si Si Si Si Si Sn Pb, ×2, 13.34, +165.3, left the framework
Si Pb Si Si Si Sn Sn Si Pb Si Pb Si Si Si Si Si Sn Si, ×2, 12.50, +142.6, left the framework
Si Sn Si Sn Si Si Sn Si Pb Si Pb Si Si Si Si Si Pb Si, ×2, 12.76, +163.3, left the framework
Sn Pb Pb Si Si Si Si Si Si Si Si Si Si Si Si Pb Sn Sn, ×2, 13.04, +117.6, left the framework
Si Sn Si Si Si Pb Pb Si Pb Si Sn Si Si Si Si Si Sn Si, ×2, 12.51, +164.9, left the framework
Sn Si Si Si Si Sn Sn Si Pb Si Pb Si Si Si Si Si Pb Si, ×2, 12.45, +146.1, left the framework
Si Pb Si Sn Si Sn Si Si Si Si Sn Si Si Si Si Si Pb Pb, ×2, 13.29, +164.2, left the framework
Sn Pb Sn Si Si Sn Pb Si Si Si Si Si Si Si Si Pb Si Si, ×2, 12.82, +157.6, left the framework
Si Pb Si Sn Si Si Sn Si Pb Si Pb Si Si Si Si Si Sn Si, ×2, 12.36, +160.2, left the framework
Pb Si Si Si Si Si Sn Si Sn Si Si Sn Si Pb Si Pb Si Si, ×2, 13.04, +168.4, left the framework
Si Si Si Si Si Sn Sn Pb Pb Si Sn Si Si Pb Si Si Si Si, ×2, 12.41, +165.4, left the framework
Si Sn Si Si Si Sn Sn Si Pb Si Pb Si Si Si Si Si Pb Si, ×2, 12.60, +151.3, left the framework
Sn Pb Sn Si Si Si Si Si Si Si Sn Si Si Si Si Pb Si Pb, ×2, 13.56, +148.9, left the framework
Sn Si Si Pb Si Si Sn Pb Pb Si Si Si Si Sn Si Si Si Si, ×2, 13.04, +159.2, left the framework
Si Si Si Sn Si Si Sn Si Pb Si Si Pb Si Pb Si Si Si Sn, ×2, 12.13, +163.1, left the framework
Sn Pb Si Sn Si Sn Si Si Si Si Si Si Si Si Si Si Pb Pb, ×2, 13.29, +164.5, left the framework
Si Pb Si Si Si Si Sn Si Si Si Si Pb Sn Sn Pb Si Si Si, ×2, 14.05, +148.8, left the framework
Si Si Si Sn Si Sn Sn Si Pb Si Pb Si Si Si Si Si Pb Si, ×2, 13.09, +128.4, left the framework
Pb Pb Sn Si Si Si Pb Si Si Si Si Si Si Si Si Sn Sn Si, ×2, 13.00, +133.2, left the framework
Si Sn Si Sn Si Si Pb Si Pb Si Pb Si Si Si Si Si Sn Si, ×2, 12.38, +160.4, left the framework
Si Sn Si Sn Si Sn Si Si Pb Si Pb Si Si Si Si Si Pb Si, ×2, 12.73, +162.0, left the framework
Pb Si Si Sn Si Sn Si Si Si Si Si Si Si Si Si Pb Sn Pb, ×2, 13.43, +128.3, left the framework
Sn Pb Sn Si Si Si Pb Si Sn Si Si Si Si Si Si Pb Si Si, ×2, 12.86, +158.1, left the framework
Pb Si Si Sn Si Sn Si Si Pb Si Sn Si Si Si Si Si Pb Si, ×2, 12.55, +161.9, left the framework
Si Pb Pb Si Si Si Si Si Si Si Si Si Si Sn Si Sn Sn Pb, ×2, 12.58, +168.5, left the framework

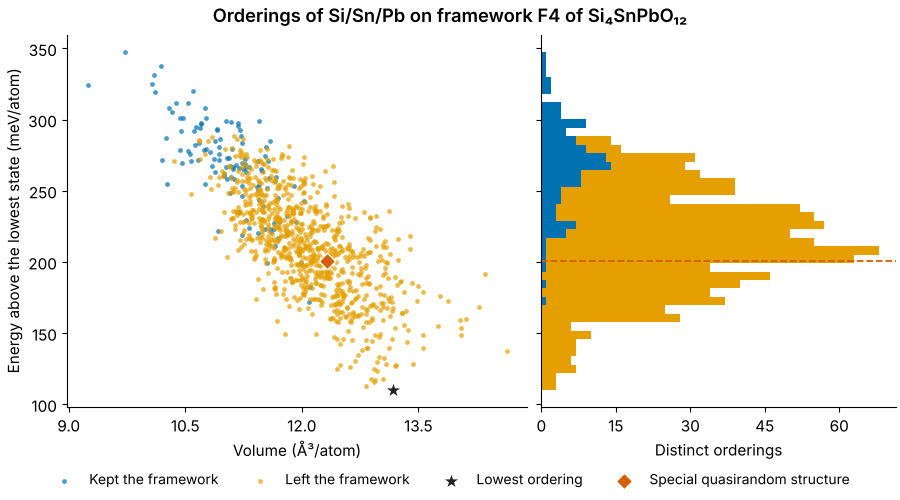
A sample of 948 orderings of Si/Sn/Pb in the 54-atom cell of framework F4, weighted towards low energies, lies from +110.1 to +347.8 meV/atom once relaxed. The special quasirandom structure lies at +200.4. In 828 the atoms left the framework.
